# Inelastic neutron scattering: KTlV6Ag2Au2O18, polymorph F1

The nominal charges in KTlV6Ag2Au2O18 are K +1, Tl +1, V +5, Ag +1, Au +1 and O -2.

The phonons here are calculated in the learned interatomic potential that was used for the structure search.

A neutron that creates a phonon loses that phonon's energy, so the scattering at each momentum transfer Q maps the spectrum. For one mode of angular frequency ω and eigenvector e, the strength is |Σ b·exp(−Q·U·Q/2)·(Q·e)/√m|²·(n + 1)·ħ/(2ω). Σ runs over the primitive cell's N atoms, b is the natural element's coherent scattering length in pymatgen's table, U the atom's mean square displacement, m its mass and n the mode's occupation. The dynamical matrix is taken at Q with the atoms' positions in its phases, so e already holds the phase factor through which the atoms interfere. S(Q, E) is the sum of the strengths in an energy bin, averaged over the directions of Q, and divided by N and by the bin's width. Modes under 0.1 THz are left out.

Polymorph F1 is an ensemble of orderings. This covers ordering F1-3 (P1, 60 atoms) and ordering F1-1 (P1, 60 atoms), which stand for 68% and 32% of its weight at 300 K, each for itself and for any uncalculated orderings that are assigned to it.

## Ordering F1-3

The phonons are the learned potential's, from a supercell of 3180 atoms. In each of 40 shells of Q, 0.25 1/Å thick, 100 vectors were drawn at random. The table gives S(Q, E) in thousandths of fm² per meV and atom, averaged over ranges of Q in 1/Å. Empty rows are skipped. Below the optical modes the scattering comes from few of the vectors, and is the least sure. Warming fills the low modes, but its thermal factor also weakens every one-phonon line, so the warm spectrum can lie under the cold one at high energies.

| Energy (meV) | 20 K, Q 0 to 2 | 20 K, Q 2 to 4 | 20 K, Q 4 to 6 | 20 K, Q 6 to 8 | 20 K, Q 8 to 10 | 300 K, Q 2 to 10 |
| --- | --- | --- | --- | --- | --- | --- |
| 0.0 to 2.6 | 0.2 | 5.2 | 12.8 | 27.1 | 65.1 | 146.2 |
| 2.6 to 5.2 | 3.4 | 41.2 | 102.4 | 183.1 | 276.4 | 396.1 |
| 5.2 to 7.9 | 2.7 | 31.6 | 84.2 | 141.5 | 214.3 | 254.0 |
| 7.9 to 10.5 | 1.4 | 22.0 | 55.3 | 98.4 | 145.6 | 149.0 |
| 10.5 to 13.1 | 1.2 | 16.7 | 41.2 | 70.2 | 107.9 | 90.3 |
| 13.1 to 15.7 | 1.2 | 19.5 | 52.0 | 87.1 | 119.4 | 95.2 |
| 15.7 to 18.4 | 1.0 | 14.7 | 38.5 | 64.0 | 93.1 | 64.2 |
| 18.4 to 21.0 | 1.3 | 17.6 | 45.0 | 74.3 | 101.0 | 66.1 |
| 21.0 to 23.6 | 1.2 | 14.8 | 36.5 | 61.3 | 89.9 | 51.5 |
| 23.6 to 26.2 | 1.2 | 13.7 | 34.7 | 58.6 | 84.8 | 45.9 |
| 26.2 to 28.8 | 1.6 | 16.7 | 41.1 | 74.3 | 106.2 | 54.0 |
| 28.8 to 31.5 | 1.7 | 16.9 | 40.3 | 71.8 | 107.7 | 51.3 |
| 31.5 to 34.1 | 1.2 | 11.2 | 27.0 | 47.9 | 70.9 | 33.0 |
| 34.1 to 36.7 | 0.7 | 5.9 | 14.1 | 24.2 | 38.1 | 16.5 |
| 36.7 to 39.3 | 0.8 | 6.8 | 16.4 | 30.9 | 40.4 | 18.8 |
| 39.3 to 42.0 | 0.9 | 6.2 | 17.2 | 29.3 | 42.6 | 18.6 |
| 42.0 to 44.6 | 1.0 | 6.6 | 15.5 | 30.5 | 42.6 | 18.5 |
| 44.6 to 47.2 | 1.2 | 8.1 | 19.2 | 36.0 | 49.8 | 21.6 |
| 47.2 to 49.8 | 1.7 | 8.2 | 21.3 | 37.3 | 54.0 | 22.4 |
| 49.8 to 52.5 | 1.7 | 6.9 | 18.1 | 30.8 | 47.4 | 18.8 |
| 52.5 to 55.1 | 1.5 | 6.7 | 17.9 | 30.5 | 45.5 | 18.0 |
| 55.1 to 57.7 | 1.3 | 5.4 | 13.8 | 24.9 | 37.0 | 14.8 |
| 57.7 to 60.3 | 1.2 | 5.3 | 13.4 | 26.3 | 34.9 | 14.5 |
| 60.3 to 62.9 | 0.8 | 3.9 | 9.8 | 17.3 | 25.2 | 10.3 |
| 62.9 to 65.6 | 0.4 | 2.3 | 5.6 | 9.6 | 15.2 | 6.3 |
| 65.6 to 68.2 | 0.1 | 0.9 | 2.1 | 3.6 | 5.9 | 2.4 |
| 68.2 to 70.8 | 0.1 | 0.3 | 0.9 | 1.7 | 3.2 | 1.1 |
| 70.8 to 73.4 | 0.0 | 0.3 | 0.8 | 1.4 | 2.5 | 1.0 |
| 73.4 to 76.1 | 0.0 | 0.3 | 0.6 | 1.1 | 2.7 | 0.9 |
| 76.1 to 78.7 | 0.0 | 0.3 | 1.2 | 1.6 | 2.3 | 1.0 |
| 78.7 to 81.3 | 0.1 | 0.8 | 1.8 | 3.5 | 5.4 | 2.1 |
| 81.3 to 83.9 | 0.1 | 1.3 | 3.5 | 6.8 | 9.6 | 3.9 |
| 83.9 to 86.5 | 0.1 | 1.1 | 2.8 | 5.5 | 8.7 | 3.4 |
| 86.5 to 89.2 | 0.2 | 1.6 | 4.3 | 7.9 | 12.3 | 4.8 |
| 89.2 to 91.8 | 0.3 | 1.9 | 5.2 | 9.9 | 14.6 | 6.0 |
| 91.8 to 94.4 | 0.3 | 1.6 | 4.7 | 8.9 | 12.7 | 5.2 |
| 94.4 to 97.0 | 0.3 | 1.4 | 3.7 | 7.2 | 10.3 | 4.1 |
| 97.0 to 99.7 | 0.4 | 1.8 | 4.5 | 9.1 | 12.8 | 5.1 |
| 99.7 to 102.3 | 0.2 | 1.2 | 3.5 | 6.1 | 8.9 | 3.4 |
| 102.3 to 104.9 | 0.1 | 0.6 | 1.7 | 3.0 | 4.4 | 1.6 |
| 104.9 to 107.5 | 0.3 | 1.4 | 3.6 | 6.5 | 9.9 | 3.5 |
| 107.5 to 110.1 | 0.2 | 1.4 | 3.5 | 6.3 | 9.2 | 3.3 |
| 110.1 to 112.8 | 0.5 | 2.3 | 6.1 | 10.7 | 15.9 | 5.7 |
| 112.8 to 115.4 | 0.3 | 1.3 | 3.6 | 6.4 | 8.9 | 3.2 |
| 115.4 to 118.0 | 0.3 | 1.6 | 4.2 | 7.0 | 10.6 | 3.6 |
| 118.0 to 120.6 | 0.2 | 1.0 | 2.6 | 4.6 | 6.7 | 2.3 |
| 120.6 to 123.3 | 0.0 | 0.1 | 0.1 | 0.2 | 0.2 | 0.1 |

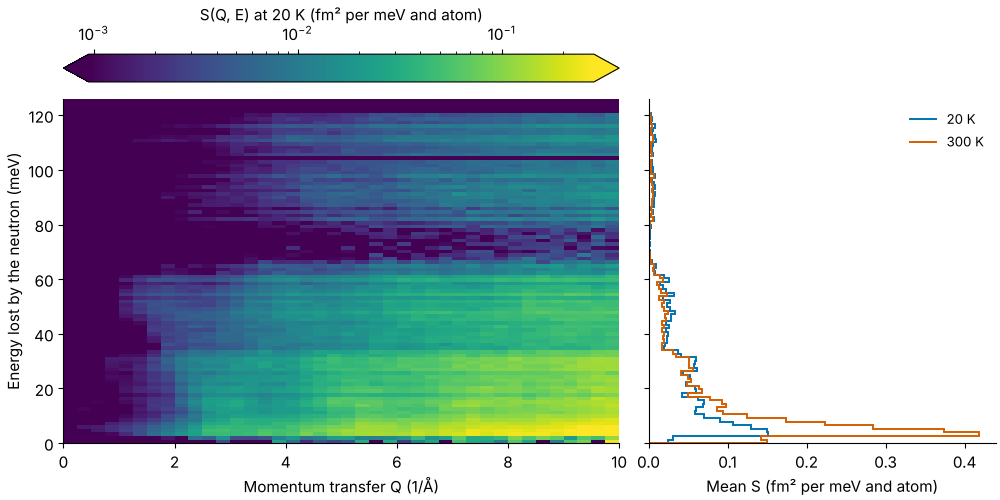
The coherent one-phonon scattering by a powder of ordering F1-3 at 20 K (left, on a logarithmic scale), and its mean over Q from 2 to 10 1/Å at two temperatures (right). The speckle comes from sampling 100 vectors in each shell of Q.

These are the peaks of the mean spectrum at 20 K. A peak is a bin, 1.31 meV wide, that stands over three combined standard errors above the dip between it and any higher one. The search starts after the first bin that lies wholly above 0.1 THz, and at most the ten highest are listed.

| Energy (meV) | THz | S (fm² per meV and atom) | Standard error of S over ten batches of directions |
| --- | --- | --- | --- |
| 3.3 | 0.79 | 0.1517 | ±0.0021 |
| 15.1 | 3.65 | 0.0696 | ±0.0010 |
| 19.0 | 4.60 | 0.0595 | ±0.0012 |
| 22.9 | 5.55 | 0.0537 | ±0.0009 |
| 26.9 | 6.50 | 0.0612 | ±0.0005 |
| 42.6 | 10.30 | 0.0257 | ±0.0005 |
| 47.9 | 11.57 | 0.0336 | ±0.0005 |
| 51.8 | 12.52 | 0.0276 | ±0.0005 |
| 54.4 | 13.16 | 0.0318 | ±0.0008 |
| 59.7 | 14.43 | 0.0260 | ±0.0006 |

## Ordering F1-1

The phonons are the learned potential's, from a supercell of 3180 atoms. In each of 40 shells of Q, 0.25 1/Å thick, 100 vectors were drawn at random. The table gives S(Q, E) in thousandths of fm² per meV and atom, averaged over ranges of Q in 1/Å. Empty rows are skipped. Below the optical modes the scattering comes from few of the vectors, and is the least sure. Warming fills the low modes, but its thermal factor also weakens every one-phonon line, so the warm spectrum can lie under the cold one at high energies.

| Energy (meV) | 20 K, Q 0 to 2 | 20 K, Q 2 to 4 | 20 K, Q 4 to 6 | 20 K, Q 6 to 8 | 20 K, Q 8 to 10 | 300 K, Q 2 to 10 |
| --- | --- | --- | --- | --- | --- | --- |
| 0.0 to 2.6 | 0.2 | 3.8 | 10.0 | 23.2 | 42.1 | 108.5 |
| 2.6 to 5.2 | 3.0 | 37.1 | 92.6 | 164.3 | 247.3 | 366.4 |
| 5.2 to 7.8 | 2.7 | 29.3 | 79.9 | 133.4 | 202.4 | 247.0 |
| 7.8 to 10.4 | 1.4 | 23.3 | 56.5 | 103.7 | 152.2 | 160.0 |
| 10.4 to 13.1 | 1.1 | 16.1 | 40.5 | 70.8 | 102.3 | 91.7 |
| 13.1 to 15.7 | 1.2 | 18.8 | 50.0 | 84.2 | 118.2 | 94.5 |
| 15.7 to 18.3 | 1.1 | 16.5 | 42.4 | 71.6 | 101.1 | 72.7 |
| 18.3 to 20.9 | 1.3 | 16.8 | 43.3 | 71.9 | 98.0 | 66.0 |
| 20.9 to 23.5 | 1.3 | 16.2 | 40.0 | 67.9 | 99.3 | 58.3 |
| 23.5 to 26.1 | 1.3 | 15.0 | 37.7 | 64.5 | 97.7 | 51.9 |
| 26.1 to 28.7 | 1.5 | 15.7 | 38.5 | 67.9 | 100.2 | 51.1 |
| 28.7 to 31.3 | 1.6 | 16.1 | 39.4 | 69.5 | 99.7 | 50.3 |
| 31.3 to 33.9 | 1.2 | 11.2 | 26.7 | 48.7 | 71.5 | 34.1 |
| 33.9 to 36.5 | 0.8 | 6.9 | 15.9 | 28.8 | 42.7 | 19.5 |
| 36.5 to 39.2 | 0.6 | 6.0 | 15.9 | 27.1 | 38.5 | 18.0 |
| 39.2 to 41.8 | 1.0 | 7.0 | 17.9 | 32.4 | 46.1 | 20.6 |
| 41.8 to 44.4 | 1.2 | 8.0 | 19.5 | 37.3 | 52.0 | 23.2 |
| 44.4 to 47.0 | 1.0 | 6.3 | 15.7 | 28.5 | 40.0 | 17.7 |
| 47.0 to 49.6 | 1.6 | 8.4 | 21.2 | 38.5 | 56.3 | 23.6 |
| 49.6 to 52.2 | 1.6 | 7.3 | 18.6 | 32.4 | 49.1 | 19.8 |
| 52.2 to 54.8 | 1.3 | 5.4 | 14.8 | 25.3 | 38.3 | 15.3 |
| 54.8 to 57.4 | 1.5 | 5.8 | 15.4 | 27.7 | 39.4 | 16.3 |
| 57.4 to 60.0 | 1.2 | 5.2 | 13.3 | 24.5 | 34.7 | 14.4 |
| 60.0 to 62.6 | 0.6 | 3.0 | 7.1 | 12.7 | 18.2 | 7.6 |
| 62.6 to 65.3 | 0.5 | 2.5 | 6.3 | 11.3 | 17.3 | 7.1 |
| 65.3 to 67.9 | 0.3 | 2.0 | 5.1 | 8.8 | 13.7 | 5.6 |
| 67.9 to 70.5 | 0.1 | 0.9 | 2.2 | 3.9 | 6.9 | 2.7 |
| 70.5 to 73.1 | 0.0 | 0.3 | 0.8 | 1.5 | 2.6 | 1.0 |
| 73.1 to 75.7 | 0.0 | 0.4 | 1.0 | 1.7 | 2.9 | 1.1 |
| 75.7 to 78.3 | 0.1 | 0.7 | 2.1 | 3.6 | 5.8 | 2.3 |
| 78.3 to 80.9 | 0.1 | 0.5 | 1.4 | 2.3 | 3.9 | 1.5 |
| 80.9 to 83.5 | 0.1 | 0.8 | 2.0 | 3.9 | 5.5 | 2.3 |
| 83.5 to 86.1 | 0.2 | 1.5 | 3.8 | 7.3 | 11.3 | 4.5 |
| 86.1 to 88.7 | 0.2 | 1.5 | 3.9 | 7.4 | 12.0 | 4.7 |
| 88.7 to 91.4 | 0.4 | 2.0 | 5.6 | 10.4 | 15.7 | 6.5 |
| 91.4 to 94.0 | 0.2 | 1.2 | 3.3 | 6.7 | 8.9 | 3.8 |
| 94.0 to 96.6 | 0.3 | 1.4 | 3.9 | 7.7 | 10.6 | 4.4 |
| 96.6 to 99.2 | 0.3 | 1.4 | 3.9 | 7.7 | 10.8 | 4.4 |
| 99.2 to 101.8 | 0.3 | 1.4 | 3.7 | 6.8 | 10.2 | 3.9 |
| 101.8 to 104.4 | 0.2 | 1.2 | 3.3 | 5.8 | 8.5 | 3.2 |
| 104.4 to 107.0 | 0.1 | 0.7 | 1.8 | 3.2 | 4.8 | 1.7 |
| 107.0 to 109.6 | 0.1 | 1.1 | 2.9 | 5.1 | 7.5 | 2.7 |
| 109.6 to 112.2 | 0.6 | 3.0 | 7.7 | 13.5 | 19.6 | 7.1 |
| 112.2 to 114.9 | 0.4 | 1.9 | 5.1 | 9.3 | 13.6 | 4.9 |
| 114.9 to 117.5 | 0.3 | 1.3 | 3.5 | 5.9 | 9.0 | 3.2 |
| 117.5 to 120.1 | 0.2 | 1.0 | 2.7 | 4.6 | 6.8 | 2.4 |
| 120.1 to 122.7 | 0.0 | 0.0 | 0.1 | 0.2 | 0.2 | 0.1 |

These are the peaks of the mean spectrum at 20 K. A peak is a bin, 1.31 meV wide, that stands over three combined standard errors above the dip between it and any higher one. The search starts after the first bin that lies wholly above 0.1 THz, and at most the ten highest are listed.

| Energy (meV) | THz | S (fm² per meV and atom) | Standard error of S over ten batches of directions |
| --- | --- | --- | --- |
| 4.6 | 1.10 | 0.1514 | ±0.0025 |
| 15.0 | 3.63 | 0.0709 | ±0.0011 |
| 18.9 | 4.58 | 0.0593 | ±0.0013 |
| 22.8 | 5.52 | 0.0585 | ±0.0008 |
| 41.1 | 9.94 | 0.0267 | ±0.0004 |
| 43.7 | 10.57 | 0.0379 | ±0.0005 |
| 47.6 | 11.52 | 0.0347 | ±0.0005 |
| 50.2 | 12.15 | 0.0321 | ±0.0005 |
| 55.5 | 13.41 | 0.0232 | ±0.0005 |
| 63.3 | 15.31 | 0.0130 | ±0.0004 |

## Limits

As a test, six supercells were drawn from the harmonic phonons' own distribution of displacements, with zero-point motion. This is the rms force that the harmonic constants miss in them, as a share of the whole, at the first of 100, 300 and 600 K where it passes 40%. The test's supercell is smaller than the phonons', and has harmonic constants of its own. A large share need not shift an element's mean frequency much.

| T (K) | All atoms of ordering F1-3 | O | K | V | Ag | Au | Tl |
| --- | --- | --- | --- | --- | --- | --- | --- |
| 300 | 30% | 31% | 28% | 29% | 41% | 25% | 42% |

| T (K) | All atoms of ordering F1-1 | O | K | V | Ag | Au | Tl |
| --- | --- | --- | --- | --- | --- | --- | --- |
| 300 | 25% | 24% | 32% | 25% | 42% | 28% | 43% |

The bars cover the sampling alone. Incoherent scattering, absorption, scattering by several phonons and the modes' widths are left out, as is which Q and E an instrument can reach. With the force constants interpolated between the supercell's own wave vectors, ordering F1-3 has imaginary modes down to 0.11i THz, which are left out of any sum that meets them. At q = (0, 1/8, 0) in the conventional cell's reciprocal axes, interpolation gives 0.11i THz, and a supercell that holds that wave vector gives 0.20 THz. So that mode is an artefact of the interpolation. For Tl in ordering F1-3 42% of the rms force isn't harmonic at 300 K, so that element's motion is rough from there. For Tl in ordering F1-1 43% of the rms force isn't harmonic at 300 K, so that element's motion is rough from there. No separate long-range electric term is added to the phonons, so the splitting of longitudinal from transverse optical modes is missing at Γ and rough near it.
